# Growing a film: the amorphous limit and substrates: Ru5W3O20, polymorph F3

The nominal charges in Ru5W3O20 are Ru +5, W +5 and O -2.

Five copies of S1, of 112 atoms each, were melted in the learned potential at 3200 K, which is superheated and no melting point, and held there for 8 ps. Each liquid was relaxed as it stood, and also cooled from 2400 to 640 K at 55 K/ps and then relaxed.

To melt it, the crystal was expanded and heated in steps. The slowest element's mean square displacement in each step, as the median of the five, and then in each held liquid over its second half:
```
1200 K  0.36 Å²
1600 K  0.36 Å²
2000 K  0.74 Å²
2500 K  2.87 Å²
3200 K  7.63 Å²
in the liquids: 10.7 13.8 12.4 15.2 16.3 Å²
```

Energies in meV/atom at 0 K. Strongest Bragg peak (S1 has 0.92; above 0.5 not counted as a glass). Share of the nominal anions bonded to another one.
```
melt  quench   E - E(S1)  V/V(S1)  Bragg peak  paired anions
   1  at once     +296.9     1.25        0.15           0.03
   2  at once     +300.2     1.24        0.18           0.03
   3  at once     +301.2     1.24        0.18           0.00
   4  at once     +310.2     1.27        0.10           0.05
   5  at once     +335.6     1.21        0.13           0.05
   1  cooled      +239.7     1.24        0.15           0.05
   2  cooled      +191.4     1.26        0.20           0.00
   3  cooled      +185.6     1.36        0.19           0.00
   4  cooled      +202.0     1.27        0.21           0.00
   5  cooled      +181.7     1.26        0.20           0.00
at once: 5 glasses, lowest +296.9, mean +308.8, standard deviation 15.8
cooled: 5 glasses, lowest +181.7, mean +200.1, standard deviation 23.4
```

The samples are small and were cooled in picoseconds, so a real amorphous film would lie lower, and the limit is an upper bound. The standard deviation is between melts, and leaves out the error of the potential. Only lattices were compared, with nothing calculated of the interface or of reactions at it. Matches in large cells often arise by chance. The potential's own check rates its energies of these glasses as unusually uncertain.

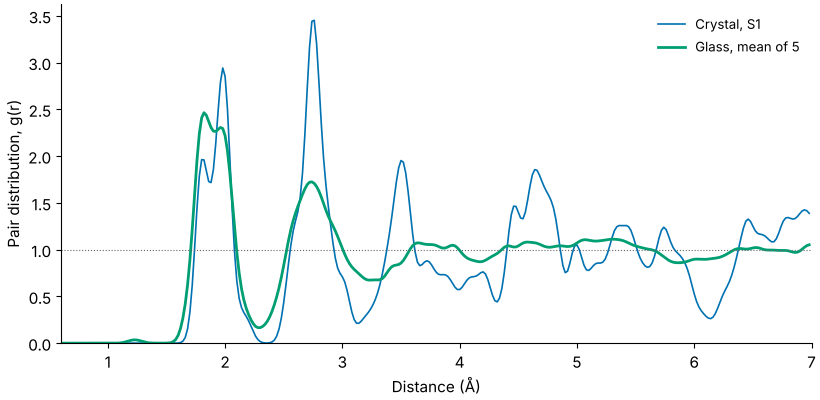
The pair distribution of all atoms in S1 and in the cooled glasses, broadened by 0.05 Å.

Each close polymorph's matches follow. Planes are indexed in the conventional cell on the first line, and a positive strain stretches the film.

```
F3: C2, a b c 10.073 14.824 4.642, angles 90.0 117.7 90.0, from DFT, at this ordering's positions with shared sites taken as one
substrate  face        film plane  cells, film:substrate  area (Å²)  film's strains (%)
TiO2       (0 0 1)     (0 1 0)                       1:2       42.0  +2.81 -1.29
MgO        (1 1 1)     (1 1 -1)                      1:9       68.3  -0.39 -0.98
LiNbO3     (0 0 0 1)   (1 1 -1)                      1:3       68.0  -0.63 -1.22
Cu         (1 1 1)     (1 1 -1)                     1:12       65.9  -2.17 -2.76
BaF2       (1 1 1)     (1 1 -1)                      1:4       65.8  -2.20 -2.78
Au         (1 1 1)     (1 1 -1)                      1:9       65.6  -2.38 -2.96
substrates that match: 6 of 29
```

```
F1: C2, a b c 4.665 14.590 4.485, angles 90.0 90.8 90.0, from DFT, at this ordering's positions with shared sites taken as one
substrate  face        film plane  cells, film:substrate  area (Å²)  film's strains (%)
TiO2       (0 0 1)     (0 1 0)                       1:1       21.0  +2.31 -1.88
MgF2       (0 0 1)     (0 1 0)                       1:1       21.1  +2.59 -1.61
CdTe       (0 0 1)     (0 1 0)                       1:1       21.3  +2.98 -1.24
Cu         (1 1 1)     (1 1 0)                       1:6       32.9  -1.35 -2.79
BaF2       (1 1 1)     (1 1 0)                       1:2       32.9  -1.37 -2.82
MgO        (1 1 1)     (1 1 0)                       2:9       68.3  +0.45 -1.02
substrates that match: 8 of 29, the first 6 shown
```

```
F2: P-1, a b c 5.334 6.678 9.431, angles 110.6 90.1 101.6, from DFT, at this ordering's positions with shared sites taken as one
substrate  face        film plane  cells, film:substrate  area (Å²)  film's strains (%)
SiC        (0 0 0 1)   (0 1 0)                       1:6       49.1  -0.17 -2.22
AlN        (0 0 0 1)   (0 1 0)                       1:6       50.0  +0.72 -1.35
LaAlO3     (0 0 0 1)   (0 1 0)                       1:2       49.6  +0.34 -1.73
Cu         (1 1 1)     (1 0 -1)                     1:12       65.9  +1.78 -2.00
CaF2       (1 1 0)     (0 1 0)                       2:5      103.6  +1.59 +1.35
MgO        (1 1 1)     (0 1 0)                      2:13       98.7  +0.07 -1.99
substrates that match: 12 of 29, the first 6 shown
```

Those substrates' conventional cells, in Å, as relaxed in r²SCAN+rVV10:
```
TiO2     P4_2/mnm  4.583 4.583 2.951
MgO      Fm-3m     4.187 4.187 4.187
LiNbO3   R3c       5.115 5.115 13.844
Cu       Fm-3m     3.561 3.561 3.561
BaF2     Fm-3m     6.166 6.166 6.166
Au       Fm-3m     4.103 4.103 4.103
MgF2     P4_2/mnm  4.595 4.595 3.030
CdTe     F-43m     6.523 6.523 6.523
SiC      P6_3mc    3.074 3.074 10.063
AlN      P6_3mc    3.101 3.101 4.969
LaAlO3   R-3c      5.351 5.351 13.075
CaF2     Fm-3m     5.413 5.413 5.413
```
